# Absorption with the atoms in motion: CaCu5P4O16, polymorph F2

The nominal charges in CaCu5P4O16 are Ca +2, Cu +2, P +5 and O -2.

## Absorption with the atoms in motion, of CaCu5P4O16 in polymorph F2

Structure: F2-1 (P-1), 52 atoms, which stands for 53% of the polymorph's weight at 300 K; these results are for that ordering alone
Spins: collinear, with opposed sublattices (Cu↑, Cu↓, Cu↓, Cu↑, Cu↑, Cu↓, Cu↑, Cu↓, Cu↑, Cu↓), held fully ordered at every temperature; U − J: Cu 3.3 eV, from the calculation of the Hubbard U

Displacing a supercell's atoms lets light drive transitions that the static crystal forbids, by momentum or by symmetry, and it shifts and smears the allowed ones. So the independent-particle spectrum of the main supercell of 52 atoms, from the calculation of the gap against temperature, is compared at rest and as displaced for 300 K. Each is VASP's, in r²SCAN+rVV10+U at the held density, on a 6×5×2 mesh of 30 distinct wave vectors, with Gaussians of 0.1 eV. It is used up to 6.69 eV, within which the empty bands cover every transition. The density comes from one wave vector and the mesh need not have the crystal's symmetry, so directions that should be alike can differ a little.

### At rest

The least gap on the mesh is 2.6933 eV. VASP printed these diagonal components:

```
  frequency dependent IMAGINARY DIELECTRIC FUNCTION (independent particle, no local field effects) density-density
     E(ev)      X         Y         Z
    1.000000    0.000000    0.000000    0.000000
    1.100000    0.000000    0.000000    0.000000
    1.200000    0.000000    0.000000    0.000000
    1.300000    0.000000    0.000000    0.000000
    1.400000    0.000000    0.000000    0.000000
    1.500000    0.000000    0.000000    0.000000
    1.600000    0.000000    0.000000    0.000000
    1.700000    0.000000    0.000000    0.000000
    1.800000    0.000000    0.000000    0.000000
    1.900000    0.000000    0.000000    0.000000
    2.000000    0.000000    0.000000    0.000000
    2.100000    0.000000    0.000000    0.000000
    2.200000    0.000000    0.000000    0.000000
    2.300000    0.000000    0.000000    0.000000
    2.400000    0.000000    0.000000    0.000000
    2.500000    0.000014    0.000006    0.000001
    2.600000    0.001349    0.000551    0.000050
    2.700000    0.023629    0.007689    0.000881
    2.800000    0.105530    0.026248    0.006568
    2.900000    0.292559    0.110724    0.055531
    3.000000    0.740991    0.393399    0.249314
    3.100000    1.068313    0.762433    0.603416
    3.200000    1.506489    1.199498    0.879013
    3.300000    1.882883    1.450932    0.989932
    3.400000    1.916115    1.418770    0.997738
    3.500000    1.867989    1.412936    0.893902
    3.600000    1.664679    1.531593    1.014152
    3.700000    1.395381    1.410884    1.136623
    3.800000    1.046983    1.088563    1.040636
    3.900000    0.876360    1.096058    0.943506
    4.000000    0.875541    1.278384    0.982202
    4.100000    0.894517    1.308285    0.911462
    4.200000    1.068622    1.277940    0.885539
    4.300000    1.279980    1.104176    0.843030
    4.400000    1.239299    0.932985    0.765499
    4.500000    0.974071    0.783800    0.654738
    4.600000    0.830925    0.715995    0.654774
    4.700000    0.838703    0.578566    0.676553
    4.800000    0.673688    0.403567    0.647106
    4.900000    0.513056    0.344598    0.684401
    5.000000    0.477199    0.397727    0.650667
    5.100000    0.519406    0.488634    0.572755
    5.200000    0.684634    0.576165    0.536498
    5.300000    0.764633    0.553691    0.543032
    5.400000    0.653372    0.485025    0.555776
    5.500000    0.561734    0.481947    0.567299
    5.600000    0.549701    0.551735    0.602499
    5.700000    0.616221    0.635937    0.682001
    5.800000    0.621037    0.645806    0.737877
    5.900000    0.613227    0.641872    0.771736
    6.000000    0.621345    0.628558    0.737792
    6.100000    0.590167    0.573597    0.608888
    6.200000    0.626828    0.558277    0.560505
    6.300000    0.662947    0.578550    0.687417
    6.400000    0.645340    0.588994    0.778481
    6.500000    0.617825    0.591855    0.722186
    6.600000    0.695502    0.696054    0.674183
```

### At 300 K, pattern 1, forward

The least gap on the mesh is 1.4189 eV. VASP printed these diagonal components:

```
  frequency dependent IMAGINARY DIELECTRIC FUNCTION (independent particle, no local field effects) density-density
     E(ev)      X         Y         Z
    1.000000    0.000000    0.000000    0.000000
    1.100000    0.000000    0.000000    0.000000
    1.200000    0.000000    0.000000    0.000000
    1.300000    0.000000    0.000000    0.000000
    1.400000    0.000001    0.000002    0.000008
    1.500000    0.000024    0.000041    0.000157
    1.600000    0.000100    0.000153    0.000645
    1.700000    0.000157    0.000219    0.001123
    1.800000    0.001214    0.001410    0.008138
    1.900000    0.011241    0.014021    0.093293
    2.000000    0.029000    0.037875    0.255995
    2.100000    0.044863    0.035321    0.156892
    2.200000    0.111441    0.073725    0.144983
    2.300000    0.173001    0.135621    0.238775
    2.400000    0.355874    0.241277    0.355423
    2.500000    0.663377    0.452179    0.524377
    2.600000    0.811487    0.559623    0.665420
    2.700000    0.877376    0.544636    0.675866
    2.800000    0.750268    0.553130    0.630650
    2.900000    0.704020    0.674805    0.683935
    3.000000    0.664552    0.762883    0.760221
    3.100000    0.626786    0.715499    0.712908
    3.200000    0.682418    0.805470    0.740096
    3.300000    0.739755    1.016014    0.810069
    3.400000    0.937910    1.181944    0.924267
    3.500000    1.381354    1.101687    1.107735
    3.600000    1.489024    0.929497    1.090108
    3.700000    1.461110    0.951538    1.060311
    3.800000    1.300558    0.946993    0.950734
    3.900000    1.272105    1.030869    0.935086
    4.000000    1.229165    1.203696    1.048760
    4.100000    1.096522    1.267300    1.106276
    4.200000    1.110135    1.136368    1.061615
    4.300000    1.115295    0.953809    0.906430
    4.400000    0.980350    0.753227    0.711497
    4.500000    0.842501    0.698609    0.686351
    4.600000    0.822745    0.692599    0.679909
    4.700000    0.865205    0.660452    0.707973
    4.800000    0.784502    0.641921    0.684844
    4.900000    0.709787    0.646661    0.627589
    5.000000    0.613693    0.667039    0.609578
    5.100000    0.551394    0.649420    0.633994
    5.200000    0.532025    0.595477    0.632338
    5.300000    0.562623    0.580487    0.589163
    5.400000    0.629024    0.601622    0.578228
    5.500000    0.671548    0.603250    0.594582
    5.600000    0.653683    0.547236    0.576026
    5.700000    0.624789    0.525381    0.561723
    5.800000    0.648475    0.570000    0.575062
    5.900000    0.682707    0.625789    0.601780
    6.000000    0.636488    0.647028    0.600881
    6.100000    0.682376    0.647338    0.642334
    6.200000    0.800256    0.716465    0.709115
    6.300000    0.798687    0.730546    0.734886
    6.400000    0.763626    0.736580    0.691228
    6.500000    0.726093    0.791683    0.722291
    6.600000    0.745987    0.847350    0.814725
```

### At 300 K, pattern 1, reversed

The least gap on the mesh is 1.4658 eV. VASP printed these diagonal components:

```
  frequency dependent IMAGINARY DIELECTRIC FUNCTION (independent particle, no local field effects) density-density
     E(ev)      X         Y         Z
    1.000000    0.000000    0.000000    0.000000
    1.100000    0.000000    0.000000    0.000000
    1.200000    0.000000    0.000000    0.000000
    1.300000    0.000003    0.000006    0.000016
    1.400000    0.000077    0.000123    0.000362
    1.500000    0.000352    0.000457    0.001420
    1.600000    0.000718    0.000413    0.001206
    1.700000    0.003221    0.000564    0.001919
    1.800000    0.007317    0.001273    0.004702
    1.900000    0.007881    0.001697    0.005287
    2.000000    0.007855    0.002201    0.005337
    2.100000    0.015594    0.005909    0.011484
    2.200000    0.051657    0.015540    0.033160
    2.300000    0.120120    0.029605    0.070834
    2.400000    0.154382    0.053523    0.118990
    2.500000    0.250105    0.110730    0.160971
    2.600000    0.516391    0.215661    0.272342
    2.700000    0.928299    0.424390    0.433194
    2.800000    1.375874    0.658925    0.637558
    2.900000    1.271360    0.732888    0.697841
    3.000000    0.960081    0.785085    0.639134
    3.100000    1.051248    1.080058    0.616935
    3.200000    1.198891    1.385856    0.577087
    3.300000    1.287049    1.594665    0.736703
    3.400000    1.320948    1.519191    0.836747
    3.500000    1.379520    1.476813    0.765427
    3.600000    1.447925    1.618212    0.751108
    3.700000    1.423039    1.519099    0.709896
    3.800000    1.364361    1.249169    0.577249
    3.900000    1.285217    0.997254    0.598225
    4.000000    1.207348    0.932972    0.692491
    4.100000    1.164972    0.832237    0.774008
    4.200000    1.105890    0.723141    0.776956
    4.300000    0.876779    0.690688    0.711939
    4.400000    0.747431    0.796272    0.726653
    4.500000    0.741523    0.895542    0.741370
    4.600000    0.731313    0.904130    0.796167
    4.700000    0.655963    0.781544    0.736626
    4.800000    0.551116    0.709569    0.607932
    4.900000    0.502106    0.645902    0.616203
    5.000000    0.542783    0.616039    0.626157
    5.100000    0.592192    0.589126    0.608297
    5.200000    0.633681    0.531998    0.622618
    5.300000    0.656621    0.554777    0.624730
    5.400000    0.635916    0.582219    0.629983
    5.500000    0.598488    0.577751    0.621384
    5.600000    0.578879    0.580489    0.671905
    5.700000    0.588308    0.620391    0.746437
    5.800000    0.620708    0.656885    0.793986
    5.900000    0.648115    0.716417    0.886313
    6.000000    0.622179    0.712234    0.910973
    6.100000    0.636027    0.661932    0.820559
    6.200000    0.679303    0.686912    0.775217
    6.300000    0.671582    0.723175    0.773571
    6.400000    0.647896    0.750642    0.776262
    6.500000    0.654748    0.801211    0.857166
    6.600000    0.666746    0.862333    0.876038
```

### At 300 K, pattern 2, forward

The least gap on the mesh is 1.4410 eV. VASP printed these diagonal components:

```
  frequency dependent IMAGINARY DIELECTRIC FUNCTION (independent particle, no local field effects) density-density
     E(ev)      X         Y         Z
    1.000000    0.000000    0.000000    0.000000
    1.100000    0.000000    0.000000    0.000000
    1.200000    0.000000    0.000000    0.000000
    1.300000    0.000018    0.000021    0.000018
    1.400000    0.000271    0.000286    0.000253
    1.500000    0.001560    0.000947    0.001491
    1.600000    0.003008    0.001230    0.003036
    1.700000    0.001977    0.001399    0.002318
    1.800000    0.003041    0.003000    0.004938
    1.900000    0.006599    0.003478    0.006314
    2.000000    0.013682    0.004645    0.008115
    2.100000    0.033811    0.011764    0.015928
    2.200000    0.042686    0.014291    0.016430
    2.300000    0.042853    0.012010    0.015402
    2.400000    0.060144    0.024660    0.024365
    2.500000    0.191824    0.098565    0.069963
    2.600000    0.438321    0.239342    0.152370
    2.700000    0.585219    0.355167    0.271377
    2.800000    0.740441    0.485185    0.383431
    2.900000    0.921767    0.632821    0.428407
    3.000000    1.109266    0.742175    0.496301
    3.100000    1.553410    0.883341    0.622987
    3.200000    1.748808    0.991450    0.838296
    3.300000    1.478530    1.029983    0.915816
    3.400000    1.374827    1.316178    0.927235
    3.500000    1.372941    1.453050    0.829074
    3.600000    1.220568    1.302629    0.731150
    3.700000    1.213959    1.256045    0.760816
    3.800000    1.325388    1.140485    0.769257
    3.900000    1.123597    1.007374    0.742621
    4.000000    0.923137    0.900963    0.779809
    4.100000    1.026072    0.927610    0.785192
    4.200000    1.250015    0.945453    0.683347
    4.300000    1.228883    0.946162    0.655514
    4.400000    0.998626    0.919828    0.719170
    4.500000    0.900020    0.862858    0.748779
    4.600000    0.795568    0.746667    0.692389
    4.700000    0.700318    0.690703    0.690911
    4.800000    0.649552    0.644942    0.706434
    4.900000    0.636033    0.626333    0.717142
    5.000000    0.638306    0.637193    0.705093
    5.100000    0.624839    0.609026    0.620476
    5.200000    0.557199    0.536764    0.570205
    5.300000    0.514141    0.461636    0.529091
    5.400000    0.537858    0.442755    0.564636
    5.500000    0.561427    0.486517    0.618020
    5.600000    0.558446    0.533760    0.645687
    5.700000    0.589767    0.541486    0.665898
    5.800000    0.617655    0.559147    0.704211
    5.900000    0.620560    0.561408    0.770800
    6.000000    0.622965    0.579892    0.841784
    6.100000    0.652933    0.617999    0.843064
    6.200000    0.686068    0.645576    0.799747
    6.300000    0.751865    0.680611    0.799639
    6.400000    0.742808    0.693986    0.823228
    6.500000    0.715561    0.710968    0.823126
    6.600000    0.739352    0.775798    0.796104
```

### At 300 K, pattern 2, reversed

The least gap on the mesh is 1.3202 eV. VASP printed these diagonal components:

```
  frequency dependent IMAGINARY DIELECTRIC FUNCTION (independent particle, no local field effects) density-density
     E(ev)      X         Y         Z
    1.000000    0.000000    0.000000    0.000000
    1.100000    0.000000    0.000000    0.000000
    1.200000    0.000000    0.000001    0.000002
    1.300000    0.000006    0.000008    0.000038
    1.400000    0.000017    0.000028    0.000146
    1.500000    0.000020    0.000046    0.000185
    1.600000    0.000023    0.000040    0.000145
    1.700000    0.000183    0.000110    0.000759
    1.800000    0.001714    0.000915    0.002350
    1.900000    0.022568    0.008721    0.008911
    2.000000    0.084796    0.026511    0.046659
    2.100000    0.115091    0.042444    0.109557
    2.200000    0.164848    0.122737    0.208556
    2.300000    0.286810    0.241831    0.287050
    2.400000    0.436476    0.307059    0.314720
    2.500000    0.446082    0.289657    0.318727
    2.600000    0.534407    0.387517    0.378828
    2.700000    0.720623    0.610352    0.530554
    2.800000    0.737901    0.847541    0.815589
    2.900000    0.863773    0.971774    0.893555
    3.000000    0.982316    0.929928    0.795242
    3.100000    0.954396    0.879052    0.884864
    3.200000    0.901895    0.821885    0.967619
    3.300000    1.028519    0.828717    1.072930
    3.400000    1.136717    0.830232    1.179156
    3.500000    1.038465    0.870084    1.116075
    3.600000    1.057319    0.980012    1.084009
    3.700000    1.270894    1.191562    1.092297
    3.800000    1.444679    1.321675    1.139105
    3.900000    1.349401    1.203040    1.103545
    4.000000    1.257416    1.149872    0.925636
    4.100000    1.091658    1.021036    0.810884
    4.200000    0.994532    1.030924    0.864648
    4.300000    0.848010    1.060558    0.869798
    4.400000    0.854143    0.937076    0.804478
    4.500000    0.984979    0.727789    0.705023
    4.600000    1.022925    0.650085    0.673440
    4.700000    0.915749    0.634280    0.706697
    4.800000    0.744490    0.599571    0.728699
    4.900000    0.656560    0.566655    0.674004
    5.000000    0.608657    0.534289    0.606653
    5.100000    0.609851    0.514257    0.581175
    5.200000    0.604249    0.550594    0.596524
    5.300000    0.575074    0.574152    0.599734
    5.400000    0.579729    0.576794    0.611241
    5.500000    0.572393    0.603059    0.632800
    5.600000    0.604733    0.664133    0.599378
    5.700000    0.657053    0.659764    0.578614
    5.800000    0.679322    0.631359    0.582126
    5.900000    0.726107    0.658822    0.586762
    6.000000    0.751552    0.661655    0.602394
    6.100000    0.776932    0.745598    0.649743
    6.200000    0.817094    0.839840    0.688583
    6.300000    0.796317    0.842039    0.713531
    6.400000    0.791693    0.819724    0.708132
    6.500000    0.802258    0.773636    0.705678
    6.600000    0.812308    0.734212    0.722395
```

### The onset and the weight

VASP's data file has the same curves more finely. Averaged over the three directions, over steps of 0.02 eV, and over each pair of arrangements, they are:

```
E (eV), at rest, pattern 1, pattern 2
1.34 0.0000 0.0000 0.0001
1.36 0.0000 0.0000 0.0001
1.38 0.0000 0.0001 0.0001
1.40 0.0000 0.0001 0.0002
1.42 0.0000 0.0001 0.0002
1.44 0.0000 0.0002 0.0003
1.46 0.0000 0.0003 0.0004
1.48 0.0000 0.0003 0.0006
1.50 0.0000 0.0004 0.0007
1.52 0.0000 0.0005 0.0009
1.54 0.0000 0.0005 0.0010
1.56 0.0000 0.0005 0.0011
1.58 0.0000 0.0005 0.0012
1.60 0.0000 0.0005 0.0012
1.62 0.0000 0.0006 0.0012
1.64 0.0000 0.0006 0.0012
1.66 0.0000 0.0008 0.0011
1.68 0.0000 0.0009 0.0011
1.70 0.0000 0.0012 0.0011
1.72 0.0000 0.0015 0.0012
1.74 0.0000 0.0019 0.0014
1.76 0.0000 0.0024 0.0018
1.78 0.0000 0.0031 0.0022
1.80 0.0000 0.0040 0.0027
1.82 0.0000 0.0055 0.0033
1.84 0.0000 0.0077 0.0042
1.86 0.0000 0.0111 0.0054
1.88 0.0000 0.0159 0.0071
1.90 0.0000 0.0223 0.0095
1.92 0.0000 0.0301 0.0126
1.94 0.0000 0.0385 0.0164
1.96 0.0000 0.0464 0.0209
1.98 0.0000 0.0526 0.0257
2.00 0.0000 0.0562 0.0307
2.02 0.0000 0.0567 0.0356
2.04 0.0000 0.0546 0.0402
2.06 0.0000 0.0510 0.0448
2.08 0.0000 0.0474 0.0495
2.10 0.0000 0.0452 0.0548
2.12 0.0000 0.0453 0.0611
2.14 0.0000 0.0483 0.0683
2.16 0.0000 0.0540 0.0765
2.18 0.0000 0.0621 0.0855
2.20 0.0000 0.0718 0.0949
2.22 0.0000 0.0826 0.1048
2.24 0.0000 0.0937 0.1150
2.26 0.0000 0.1050 0.1256
2.28 0.0000 0.1164 0.1366
2.30 0.0000 0.1280 0.1477
2.32 0.0000 0.1406 0.1587
2.34 0.0000 0.1548 0.1692
2.36 0.0000 0.1713 0.1788
2.38 0.0000 0.1908 0.1873
2.40 0.0000 0.2134 0.1945
2.42 0.0000 0.2391 0.2010
2.44 0.0000 0.2674 0.2074
2.46 0.0000 0.2976 0.2146
2.48 0.0000 0.3288 0.2239
2.50 0.0000 0.3603 0.2360
2.52 0.0000 0.3912 0.2519
2.54 0.0000 0.4213 0.2718
2.56 0.0001 0.4504 0.2961
2.58 0.0003 0.4788 0.3241
2.60 0.0007 0.5068 0.3552
2.62 0.0013 0.5349 0.3880
2.64 0.0025 0.5631 0.4210
2.66 0.0043 0.5914 0.4529
2.68 0.0070 0.6196 0.4832
2.70 0.0108 0.6472 0.5122
2.72 0.0157 0.6740 0.5408
2.74 0.0218 0.6997 0.5704
2.76 0.0289 0.7242 0.6017
2.78 0.0369 0.7471 0.6347
2.80 0.0462 0.7675 0.6683
2.82 0.0574 0.7841 0.7003
2.84 0.0717 0.7955 0.7289
2.86 0.0911 0.8008 0.7526
2.88 0.1177 0.7999 0.7711
2.90 0.1536 0.7939 0.7852
2.92 0.1999 0.7850 0.7963
2.94 0.2562 0.7755 0.8062
2.96 0.3206 0.7675 0.8163
2.98 0.3900 0.7629 0.8282
3.00 0.4612 0.7623 0.8427
3.02 0.5316 0.7656 0.8608
3.04 0.6005 0.7722 0.8825
3.06 0.6689 0.7808 0.9076
3.08 0.7387 0.7904 0.9350
3.10 0.8116 0.8007 0.9629
3.12 0.8881 0.8123 0.9891
3.14 0.9670 0.8269 1.0116
3.16 1.0461 0.8458 1.0286
3.18 1.1228 0.8699 1.0395
3.20 1.1946 0.8985 1.0447
3.22 1.2602 0.9295 1.0460
3.24 1.3186 0.9601 1.0457
3.26 1.3689 0.9878 1.0466
3.28 1.4099 1.0113 1.0508
3.30 1.4405 1.0305 1.0593
3.32 1.4598 1.0470 1.0719
3.34 1.4678 1.0628 1.0870
3.36 1.4660 1.0799 1.1025
3.38 1.4571 1.0991 1.1164
3.40 1.4441 1.1202 1.1271
3.42 1.4298 1.1420 1.1336
3.44 1.4163 1.1624 1.1352
3.46 1.4051 1.1796 1.1321
3.48 1.3967 1.1928 1.1244
3.50 1.3918 1.2019 1.1131
3.52 1.3904 1.2080 1.0996
3.54 1.3922 1.2124 1.0858
3.56 1.3961 1.2159 1.0738
3.58 1.4005 1.2189 1.0658
3.60 1.4032 1.2209 1.0630
3.62 1.4016 1.2211 1.0663
3.64 1.3934 1.2186 1.0758
3.66 1.3765 1.2125 1.0906
3.68 1.3500 1.2022 1.1096
3.70 1.3137 1.1872 1.1309
3.72 1.2688 1.1674 1.1523
3.74 1.2173 1.1436 1.1711
3.76 1.1624 1.1172 1.1848
3.78 1.1084 1.0902 1.1913
3.80 1.0593 1.0651 1.1896
3.82 1.0189 1.0442 1.1795
3.84 0.9898 1.0290 1.1623
3.86 0.9730 1.0203 1.1398
3.88 0.9679 1.0176 1.1144
3.90 0.9724 1.0200 1.0883
3.92 0.9841 1.0259 1.0637
3.94 1.0000 1.0335 1.0414
3.96 1.0172 1.0413 1.0218
3.98 1.0330 1.0478 1.0047
4.00 1.0450 1.0522 0.9896
4.02 1.0518 1.0541 0.9760
4.04 1.0527 1.0535 0.9642
4.06 1.0490 1.0506 0.9544
4.08 1.0431 1.0460 0.9475
4.10 1.0383 1.0401 0.9440
4.12 1.0375 1.0330 0.9440
4.14 1.0421 1.0245 0.9470
4.16 1.0518 1.0141 0.9520
4.18 1.0644 1.0012 0.9574
4.20 1.0772 0.9855 0.9613
4.22 1.0871 0.9670 0.9625
4.24 1.0920 0.9460 0.9602
4.26 1.0914 0.9232 0.9544
4.28 1.0855 0.8995 0.9456
4.30 1.0755 0.8759 0.9348
4.32 1.0626 0.8532 0.9226
4.34 1.0470 0.8322 0.9098
4.36 1.0285 0.8137 0.8969
4.38 1.0061 0.7982 0.8843
4.40 0.9790 0.7861 0.8723
4.42 0.9469 0.7774 0.8612
4.44 0.9109 0.7717 0.8510
4.46 0.8733 0.7686 0.8414
4.48 0.8369 0.7675 0.8318
4.50 0.8046 0.7677 0.8215
4.52 0.7784 0.7687 0.8104
4.54 0.7591 0.7699 0.7985
4.56 0.7463 0.7710 0.7863
4.58 0.7386 0.7716 0.7745
4.60 0.7340 0.7710 0.7636
4.62 0.7305 0.7689 0.7539
4.64 0.7266 0.7645 0.7453
4.66 0.7207 0.7573 0.7375
4.68 0.7114 0.7472 0.7302
4.70 0.6976 0.7345 0.7231
4.72 0.6788 0.7199 0.7156
4.74 0.6553 0.7044 0.7075
4.76 0.6286 0.6893 0.6985
4.78 0.6009 0.6755 0.6889
4.80 0.5750 0.6634 0.6790
4.82 0.5531 0.6532 0.6696
4.84 0.5364 0.6446 0.6614
4.86 0.5251 0.6371 0.6549
4.88 0.5181 0.6305 0.6499
4.90 0.5141 0.6248 0.6461
4.92 0.5118 0.6201 0.6426
4.94 0.5103 0.6166 0.6386
4.96 0.5093 0.6144 0.6337
4.98 0.5086 0.6132 0.6280
5.00 0.5086 0.6126 0.6217
5.02 0.5094 0.6121 0.6153
5.04 0.5112 0.6111 0.6091
5.06 0.5145 0.6095 0.6034
5.08 0.5196 0.6071 0.5981
5.10 0.5271 0.6041 0.5933
5.12 0.5375 0.6007 0.5887
5.14 0.5507 0.5975 0.5843
5.16 0.5662 0.5948 0.5797
5.18 0.5829 0.5927 0.5748
5.20 0.5989 0.5914 0.5692
5.22 0.6126 0.5908 0.5631
5.24 0.6223 0.5909 0.5568
5.26 0.6269 0.5916 0.5508
5.28 0.6260 0.5928 0.5458
5.30 0.6202 0.5948 0.5424
5.32 0.6107 0.5973 0.5411
5.34 0.5991 0.6004 0.5418
5.36 0.5868 0.6037 0.5442
5.38 0.5751 0.6068 0.5478
5.40 0.5648 0.6094 0.5522
5.42 0.5561 0.6114 0.5570
5.44 0.5490 0.6125 0.5622
5.46 0.5434 0.6129 0.5676
5.48 0.5394 0.6124 0.5733
5.50 0.5371 0.6111 0.5790
5.52 0.5371 0.6092 0.5845
5.54 0.5399 0.6068 0.5895
5.56 0.5459 0.6044 0.5939
5.58 0.5553 0.6025 0.5977
5.60 0.5681 0.6014 0.6010
5.62 0.5835 0.6016 0.6040
5.64 0.6002 0.6029 0.6070
5.66 0.6168 0.6051 0.6099
5.68 0.6319 0.6079 0.6127
5.70 0.6445 0.6112 0.6154
5.72 0.6542 0.6151 0.6179
5.74 0.6608 0.6199 0.6202
5.76 0.6649 0.6262 0.6227
5.78 0.6672 0.6344 0.6255
5.80 0.6682 0.6443 0.6290
5.82 0.6689 0.6554 0.6334
5.84 0.6697 0.6668 0.6383
5.86 0.6712 0.6775 0.6437
5.88 0.6732 0.6866 0.6490
5.90 0.6756 0.6934 0.6541
5.92 0.6775 0.6974 0.6586
5.94 0.6781 0.6987 0.6629
5.96 0.6761 0.6972 0.6672
5.98 0.6710 0.6935 0.6717
6.00 0.6624 0.6883 0.6768
6.02 0.6503 0.6828 0.6827
6.04 0.6357 0.6784 0.6896
6.06 0.6199 0.6764 0.6974
6.08 0.6045 0.6775 0.7058
6.10 0.5911 0.6819 0.7144
6.12 0.5811 0.6894 0.7226
6.14 0.5753 0.6988 0.7301
6.16 0.5737 0.7091 0.7365
6.18 0.5762 0.7191 0.7417
6.20 0.5820 0.7277 0.7461
6.22 0.5908 0.7343 0.7501
6.24 0.6019 0.7385 0.7539
6.26 0.6148 0.7404 0.7576
6.28 0.6288 0.7403 0.7611
6.30 0.6429 0.7387 0.7639
6.32 0.6558 0.7361 0.7657
6.34 0.6660 0.7331 0.7664
6.36 0.6722 0.7303 0.7660
6.38 0.6737 0.7283 0.7648
6.40 0.6707 0.7278 0.7633
6.42 0.6644 0.7295 0.7616
6.44 0.6566 0.7337 0.7599
6.46 0.6495 0.7404 0.7583
6.48 0.6450 0.7491 0.7567
6.50 0.6442 0.7589 0.7552
6.52 0.6476 0.7690 0.7541
6.54 0.6546 0.7787 0.7538
6.56 0.6644 0.7875 0.7549
6.58 0.6760 0.7952 0.7579
6.60 0.6886 0.8021 0.7635
6.62 0.7015 0.8085 0.7718
6.64 0.7142 0.8146 0.7824
6.66 0.7261 0.8209 0.7948
```

Each is summed from zero, a row standing for 0.01 eV on either side, and the table gives the photon energy by which the area reaches each value. Areas are used since the mesh leaves spikes in the curve itself.

| Area under ε₂ from zero (eV) | Reached at rest by (eV) | At 300 K, pattern 1 (eV) | At 300 K, pattern 2 (eV) | Shift (meV) |
| --- | --- | --- | --- | --- |
| 0.01 | 2.888 | 2.083 | 2.146 | −773 ± 31 |
| 0.03 | 2.973 | 2.329 | 2.323 | −647 ± 3 |
| 0.1 | 3.094 | 2.570 | 2.617 | −500 ± 24 |
| 0.3 | 3.273 | 2.872 | 2.938 | −368 ± 33 |
| 1 | 3.780 | 3.596 | 3.621 | −171 ± 12 |
| 3 | 6.557 | 6.182 | 6.230 | −351 ± 24 |

The area in each window, in eV, shows how the motion changes the absorption there.

| Window (eV) | At rest | At 300 K |
| --- | --- | --- |
| 1.5 to 2.0 | 0.0000 | 0.0042 ± 0.0014 |
| 2.0 to 2.5 | 0.0000 | 0.0638 ± 0.0016 |
| 2.5 to 3.0 | 0.0413 | 0.3074 ± 0.0215 |
| 3.0 to 3.5 | 0.5847 | 0.5007 ± 0.0177 |
| 3.5 to 4.0 | 0.5962 | 0.5573 ± 0.0049 |
| 4.0 to 4.5 | 0.5111 | 0.4607 ± 0.0009 |
| 4.5 to 5.0 | 0.3165 | 0.3508 ± 0.0024 |
| 5.0 to 5.5 | 0.2835 | 0.2932 ± 0.0080 |
| 5.5 to 6.0 | 0.3160 | 0.3165 ± 0.0037 |
| 6.0 to 6.5 | 0.3135 | 0.3650 ± 0.0057 |

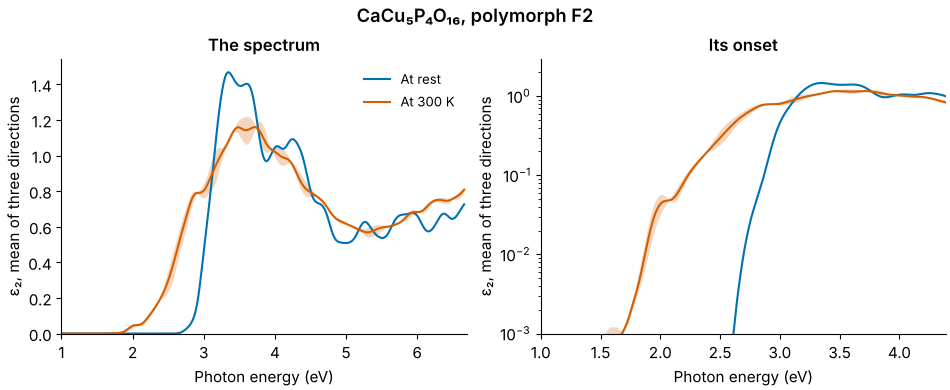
The imaginary part of the permittivity in a supercell of 52 atoms, at rest and displaced as at 300 K, on a linear and a logarithmic scale. The shading spans the two pairs of arrangements. Both curves have the same Gaussian smearing of 0.1 eV.

### Limits

The mesh's least gap at rest is 2.69 eV, against 2.70 eV at the wave vectors where the gap's shift is followed. A mesh this coarse can leave false peaks in either curve, and no finer one was tried.

The smallest areas can follow the smearing's tail and each arrangement's outermost levels, whose least gaps on the mesh are 1.42, 1.47, 1.44 and 1.32 eV. Those depend on the supercell's size, so these shifts aren't the gap's.

Electrons and holes don't interact, the gap is that of r²SCAN+rVV10+U, and spin–orbit coupling, thermal expansion and polar waves longer than the supercell are left out.

The bars are half the difference between two pairs of arrangements, and at least one in the last digit. They cover sampling alone, and two pairs can agree by chance.

The displacements are those of PET-MAD's harmonic phonons, and DFT's restoring work on them is 1.21 times the harmonic one.

### Wall time and hardware

VASP, r²SCAN+rVV10+U with spin, self-consistent density and optical spectrum of a supercell of 52 atoms: a median of 26 min of wall time each (20 to 75 over 5 runs, to the nearest minute), on 60 virtual x86-64 CPUs of shared hosts, with one rank on each or on every other one
